# The orderings of K2Na2Ca10Ag3HgCl28 on framework F1

The nominal charges in K2Na2Ca10Ag3HgCl28 are K +1, Na +1, Ca +2, Ag +1, Hg +1 and Cl -1. This lists ways in which its elements can be arranged on one framework, each relaxed, atoms and cell together. These energies come from a learned interatomic potential, not from DFT, and are for static structures at zero pressure.

Framework F1 was taken from state S4. In its cell of 46 atoms, Na, K, Ca, Ag and Hg share sites, which gives 73513440 arrangements. With the shared sites taken as alike it has space group P1, and 2 symmetry operations map the cell on itself. 3866 distinct ones were relaxed. A lattice cluster expansion proposed most of them, by importance sampling, but every energy is the potential's own. In 753 the atoms left the framework as they relaxed.

The mean cell, in Å and degrees: a 8.805, b 11.857, c 12.190, α 106.2, β 96.1, γ 98.9
Its other atoms, in fractional coordinates:
Cl 0.520 0.602 0.754
Cl 0.619 0.518 0.019
Cl 0.430 0.174 0.862
Cl 0.230 0.511 0.172
Cl 0.872 0.269 0.013
Cl 0.214 0.758 0.435
Cl 0.348 0.008 0.294
Cl 0.251 0.860 0.751
Cl 0.982 0.994 0.438
Cl 0.814 0.735 0.583
Cl 0.054 0.498 0.588
Cl 0.464 0.254 0.159
Cl 0.179 0.431 0.880
Cl 0.602 0.756 0.289
Cl 0.015 0.094 0.747
Cl 0.124 0.018 0.014
Cl 0.927 0.675 0.862
Cl 0.719 0.002 0.170
Cl 0.367 0.770 0.015
Cl 0.709 0.262 0.438
Cl 0.854 0.507 0.289
Cl 0.752 0.363 0.758
Cl 0.475 0.493 0.437
Cl 0.318 0.245 0.587
Cl 0.549 0.999 0.588
Cl 0.973 0.750 0.158
Cl 0.690 0.934 0.879
Cl 0.104 0.259 0.289
The shared sites:
1 0.904 0.755 0.390
2 0.166 0.516 0.405
3 0.455 0.387 0.796
4 0.179 0.251 0.987
5 0.543 0.508 0.224
6 0.255 0.023 0.614
7 0.930 0.500 0.992
8 0.227 0.637 0.785
9 0.786 0.252 0.217
10 0.401 0.252 0.388
11 0.675 0.017 0.409
12 0.954 0.879 0.790
13 0.668 0.745 0.990
14 0.034 0.005 0.217
15 0.759 0.516 0.619
16 0.427 0.994 0.981
17 0.725 0.138 0.786
18 0.295 0.759 0.222

Each line gives the elements on the shared sites in that order, the space group before relaxing if it isn't P1, the number of arrangements that symmetry makes the same as this one, the relaxed volume in Å³/atom, and the energy in meV per atom above the lowest state of K2Na2Ca10Ag3HgCl28 that the search found. These are the 100 lowest of the 3866, in no order.

Ca Ca Ca Hg Ag Ca Ca Ca Ag Ca Ca Ca K Ag K Na Ca Na, ×2, 25.75, +3.1
Ca Ag Ca Hg Ca Ca Na Ca Ag Ca Na Ca K Ca Ca K Ca Ag, ×2, 25.76, +4.1
Ca Ag Ca K Ca Ca K Ca Ca Ag Na Ca Hg Ca Ca Na Ca Ag, ×2, 25.75, +3.5
Na Ag Ca Hg Ca Ca Na Ca Ca Ag Ag Ca K Ca Ca K Ca Ca, ×2, 25.72, +4.1
Ca Ag Ca K Ag Ca K Ca Ca Ca Ag Ca Hg Na Ca Na Ca Ca, ×2, 25.64, +1.6
Ca Ag Ca K Ag Ca Hg Ca Ca Ca Na Ca K Ag Ca Na Ca Ca, ×2, 25.61, +1.2
Ca Ag Ca Na Ca Ca K Ca Ca Na Ag Ca Hg Ca Ca K Ca Ag, ×2, 25.76, +4.2
Ag Ca Ca K Ag Ca Hg Ca Ca Na Ca Ca K Ag Ca Na Ca Ca, ×2, 25.52, +3.8
Ca Ag Ca K Ag Ca Na Ca Ca Ca Na Ca K Ag Ca Hg Ca Ca, ×2, 25.62, +1.4
Ag Ag Ca K Ag Ca K Ca Ca Ca Na Ca Hg Ca Ca Na Ca Ca, ×2, 25.75, +3.8
Ca Ag Ca K Ag Ca Na Ca Ca Ca Na Ca Hg Ca Ca K Ca Ag, ×2, 25.77, +2.6
Na Ag Ca K Ca Ca Na Ca Ca Ca Ag Ca K Ag Ca Hg Ca Ca, ×2, 25.64, +3.4
Ca Ag Ca K Na Ca K Ca Ca Ag Ag Ca Hg Ca Ca Na Ca Ca, ×2, 25.68, +3.7
Ca Ag Ca K Ag Ca Hg Ca Ca Ag Na Ca K Ca Ca Na Ca Ca, ×2, 25.64, +2.7
Ca Ag Ca K Ag Ca Na Ca Ca Ag Na Ca K Ca Ca Hg Ca Ca, ×2, 25.67, +4.5
Ca Ca Ca K Ag Ca Na Ca Ca Na Ag Ca K Ag Ca Hg Ca Ca, ×2, 25.63, +3.7
Ag Ag Ca K Ca Ca Na Ca Ca Ca Na Ca Hg Ag Ca K Ca Ca, ×2, 25.64, +4.5
Ca Ag Ca Na Ag Ca K Ca Ca Ca Na Ca K Ag Ca Hg Ca Ca, ×2, 25.66, +4.5
Ca Ag Ca K Ag Ca K Ca Ca Ca Na Ca Hg Ag Ca Ca Ca Na, ×2, 25.57, +4.0
Ca Ag Ca Na Ag Ca K Ca Ca Ca Na Ca Hg Ca Ca K Ca Ag, ×2, 25.80, +3.2
Ca Ag Ca Hg Ag Ca K Ca Ca Ca Na Na K Ag Ca Ca Ca Ca, ×2, 25.51, +3.9
Ca Ag Ca Hg Ca Ca K Ca Na Ca Ag Ca Na Ca Ca K Ca Ag, ×2, 25.93, +1.8
Ca Ag Ca Hg Ag Ca Na Ca Ca Ca Na Ca K Ag Ca K Ca Ca, ×2, 25.64, +1.6
Ca Ag Ca K Ag Ca Hg Ca Ca Ca Na Ca K Ca Ca Na Ca Ag, ×2, 25.72, +4.2
Ca Ag Ca Na Ca Ca K Ca Ag Ca Na Ca Hg Ca Ca K Ca Ag, ×2, 25.86, +3.5
Ca Ag Ca K Ag Ca Hg Ca Na Ca Ca Ca K Ag Ca Na Ca Ca, ×2, 25.69, +4.2
Ca Ag Ca K Ag Ca Hg Ca Ca Ca Na Ca K Na Ca Ag Ca Ca, ×2, 25.57, +4.3
Ag Ag Ca Hg Ca Ca K Ca Ca Na Ag Ca K Ca Ca Na Ca Ca, ×2, 25.72, +4.4
Ca Ag Ca Na Ag Ca K Ca Ca Ag Na Ca Hg Ca Ca K Ca Ca, ×2, 25.78, +4.2
Ca Ag Ca Hg Ca Ca K Ca Ag Ca Na Ca Na Ca Ca K Ca Ag, ×2, 25.82, +3.1
Ca Ag Ca K Ag Ca Na Ca Ca Ca Na Ca Hg Ag Ca K Ca Ca, ×2, 25.66, +1.7
Ca Na Ca K Ag Ca Hg Ca Ca Ca Na Ca K Ag Ca Ag Ca Ca, ×2, 25.58, +4.1
Ca Ag Ca K Ag Ca K Ca Ca Na Ag Ca Hg Ca Ca Na Ca Ca, ×2, 25.67, +2.5
Ca Ag Ca K Ag Ca K Ca Ca Ca Na Ca Na Ag Ca Hg Ca Ca, ×2, 25.67, +4.0
Ca Ag Ca K Ca Ca Na Ca Ag Ca Na Ca Hg Ca Ca K Ca Ag, ×2, 25.76, +4.3
Na Ag Ca Hg Ca Ca K Ca Ag Ca Ag Ca K Ca Ca Na Ca Ca, ×2, 25.75, +3.8
Ag Ag Ca Hg Ca Ca K Ca Na Ca Ag Ca K Ca Ca Na Ca Ca, ×2, 25.78, +4.1
Ca Ag Ca K Ag Ca Hg Ca Ca Na Ca Ca K Ag Ca Na Ca Ca, ×2, 25.64, +4.3
Ca Ag Ca Hg Ag Ca K Ca Ca Ca Ag Ca K Na Ca Na Ca Ca, ×2, 25.64, +1.7
Ca Ca Ca K Ag Ca Na Ca Ag Ca Ag Ca Hg Ca Ca K Ca Na, ×2, 25.75, +4.4
Ca Ag Ca K Ag Ca K Ca Ca Ca Ca Ca Hg Ag Ca Na Ca Na, ×2, 25.75, +3.3
Ca Ag Ca K Ag Ca Na Ca Ca Ag Na Ca Hg Ca Ca K Ca Ca, ×2, 25.74, +3.5
Ca Ag Ca K Ag Ca K Ca Na Ca Ag Ca Hg Ca Ca Na Ca Ca, ×2, 25.69, +3.6
Na Ag Ca K Ag Ca K Ca Ca Ca Ag Ca Hg Ca Ca Na Ca Ca, ×2, 25.75, +2.7
Ca Ag Ca K Ca Ca Na Ca Ag Ca Ag Ca Hg Ca Ca K Ca Na, ×2, 25.81, +2.8
Ca Ca Ca Ag Na K Ca Ca Na Ca Ca Ca Hg Ag K Ca Ca Ag, ×2, 26.11, +2.2, left the framework
Ca Ag Ca Na Ag Ca K Ca Ca Ca Na Ca Hg Ag Ca K Ca Ca, ×2, 25.73, +4.1
Ag Ag Ca K Ca Ca Na Ca Ca Ca Na Ca K Ag Ca Hg Ca Ca, ×2, 25.63, +3.5
Ca Ag Ca Hg Ca Ca Na Ca Ag Ca Ag Ca K Na Ca K Ca Ca, ×2, 25.80, +2.7
Ca Ag Ca K Ag Ca K Ca Ca Ca Na Ca Hg Ca Ca Na Ca Ag, ×2, 25.79, +1.5
Ca Ag Ca K Na Ca K Ca Ca Ca Ca Ca Hg Ag Ca Na Ca Ag, ×2, 25.71, +3.9
Ca Ag Ca Hg Ag Ca K Ca Ca Ag Na Ca K Ca Ca Na Ca Ca, ×2, 25.66, +3.5
Ca Ca Ca Hg Na K Ca Ca Ag Ca Ca Ca Ag Ag K Ca Ca Na, ×2, 26.07, +3.5
Ca Ag Ca K Ag Ca Na Ca Ca Ca Ag Ca Hg Na Ca K Ca Ca, ×2, 25.65, +1.9
Ag Ca Ca K Na Ca Na Ca Ca Ca Ag Ca K Ag Ca Hg Ca Ca, ×2, 25.67, +4.2
Ag Ag Ca K Ca Ca K Ca Ca Na Ca Ca Hg Ca Ca Na Ca Ag, ×2, 25.70, +3.8
Ca Ag Ca Hg Ca Ca K Ca Ag Ca Na Ca K Ca Ca Na Ca Ag, ×2, 25.76, +4.0
Ca Ag Ca K Ca Ca Na Ca Ca Ag Na Ca Hg Ca Ca K Ca Ag, ×2, 25.73, +3.8
Na Ag Ca Hg Ca Ca K Ca Ca Ag Ag Ca K Ca Ca Na Ca Ca, ×2, 25.72, +3.8
Ca Ag Ca K Ca Ca K Ca Na Ca Ag Ca Hg Ca Ca Na Ca Ag, ×2, 25.80, +2.8
Ca Ca Ca Ag Ag K Ca Ca Na Ca Ca Ca Hg Ag K Ca Ca Na, ×2, 26.13, +1.6, left the framework
Ca Ag Ca Hg Ag Ca K Ca Ca Ca Na Ca K Ag Ca Na Ca Ca, ×2, 25.65, +1.6
Ca Ag Ca Hg Ag Ca K Ca Ca Ca Ag Ca Na Na Ca K Ca Ca, ×2, 25.74, +3.7
Ca Ag Ca K Ag Ca Hg Ca Ca Ca Ca Ca K Ag Ca Na Ca Na, ×2, 25.68, +4.5
Ca Ag Ca K Ag Ca K Ca Ca Ca Ca Ca Hg Na Ca Na Ca Ag, ×2, 25.73, +3.1
Ca Ag Ca Hg Ag Ca K Ca Ca Ag Ca Ca K Na Ca Na Ca Ca, ×2, 25.74, +3.3
Ca Ag Ca Na Ag Ca Hg Ca Ca Ca Na Ca K Ag Ca K Ca Ca, ×2, 25.66, +4.1
Ca Ag Ca K Ca Ca K Ca Ca Na Ag Ca Hg Ca Ca Na Ca Ag, ×2, 25.77, +3.6
Ca Ag Ca Hg Ca Ca K Ca Na Ca Ag Ca K Ag Ca Na Ca Ca, ×2, 25.78, +2.5
Ca Ca Ca Na Ag K Ca Ca Ag Ca Ca Ca Hg Na K Ca Ca Ag, ×2, 25.96, +2.6
Na Ag Ca K Ag Ca Hg Ca Ca Ca Ag Ca K Ca Ca Na Ca Ca, ×2, 25.69, +4.3
Ca Ag Ca K Ag Ca Hg Ca Ca Ca Na Ca Na Ag Ca K Ca Ca, ×2, 25.67, +4.2
Ca Ag Ca K Ag Ca Hg Ca Ca Ca Ag Ca K Na Ca Na Ca Ca, ×2, 25.60, +1.6
Ca Ag Ca K Ag Ca K Ca Ca Ca Na Ca Hg Ag Ca Na Ca Ca, ×2, 25.63, +1.7
Ca Ag Ca K Ag Ca Na Ca Ca Na Ag Ca Hg Ca Ca K Ca Ca, ×2, 25.75, +3.7
Ca Ag Ca K Ag Ca Na Ca Ca Ca Ag Ca K Na Ca Hg Ca Ca, ×2, 25.61, +2.1
Ca Ag Ca Hg Ca Ca K Ca Na Ca Ca Ca Na Ag Ca K Ca Ag, ×2, 25.80, +4.5
Ca Ca Ca Hg Ag K Ca Ca Na Ca Ca Ca Ag Na K Ca Ca Ag, ×2, 26.12, +2.0, left the framework
Ca Ag Ca Hg Ag Ca K Ca Ca Na Ca Ca K Ag Ca Na Ca Ca, ×2, 25.71, +4.0
Ca Na Ca K Ag Ca K Ca Ag Ca Ag Ca Hg Ca Ca Na Ca Ca, ×2, 25.67, +4.4
Ca Ag Ca K Ag Ca K Ca Ca Ag Ca Ca Hg Na Ca Na Ca Ca, ×2, 25.69, +4.4
Ag Ag Ca Hg Ca Ca K Ca Ca Ca Na Ca K Ag Ca Na Ca Ca, ×2, 25.72, +4.0
Ag Ag Ca Hg Ca Ca Na Ca Ca Na Ag Ca K Ca Ca K Ca Ca, ×2, 25.71, +4.4
Ag Ag Ca K Na Ca Hg Ca Ca Ca Ca Ca K Ag Ca Na Ca Ca, ×2, 25.63, +4.3
Na Ca Ca K Ag Ca Hg Ca Ca Ag Ca Ca K Ag Ca Na Ca Ca, ×2, 25.52, +4.2
Na Ca Ca K Ag Ca K Ca Ca Ag Ag Ca Hg Ca Ca Na Ca Ca, ×2, 25.66, +4.1
Ca Ag Ca Hg Ag Ca K Ca Ca Ca Na Ca K Na Ca Ag Ca Ca, ×2, 25.60, +4.4
Ca Ag Ca K Ag Ca K Ca Ca Ca Ag Ca Hg Na Ca Ca Ca Na, ×2, 25.56, +4.1
Ca Ag Ca K Ag Ca K Ca Ca Ag Na Ca Hg Ca Ca Na Ca Ca, ×2, 25.68, +2.5
Ca Ag Ca Hg Ag Ca K Ca Ca Ca Na Ca K Ca Ca Na Ca Ag, ×2, 25.69, +4.3
Ca Ag Ca K Ca Ca K Ca Ag Ca Ag Ca Hg Ca Ca Na Ca Na, ×2, 25.79, +2.7
Na Ag Ca K Ag Ca Na Ca Ca Ca Ag Ca Hg Ca Ca K Ca Ca, ×2, 25.72, +3.6
Ca Ag Ca K Ag Ca K Ca Ca Ca Na Ca Hg Na Ca Ca Ca Ag, ×2, 25.58, +3.6
Ca Na Ca Hg Ag Ca K Ca Ca Ca Na Ca K Ag Ca Ag Ca Ca, ×2, 25.60, +4.4
Ca Ag Ca Hg Ag Ca Na Ca Ca Ca Ag Ca K Na Ca K Ca Ca, ×2, 25.62, +2.0
Ca Ag Ca K Ag Ca Na Ca Ca Ca Ca Ca Hg Ag Ca K Ca Na, ×2, 25.71, +4.4
Ca Ag Ca K Ca Ca K Ca Ag Ca Na Ca Hg Ca Ca Na Ca Ag, ×2, 25.76, +4.2
Ag Ag Ca K Ca Ca K Ca Ca Ca Na Ca Hg Ca Ca Na Ca Ag, ×2, 25.82, +3.8
Ca Ca Ca Hg Na K Ca Ca Na Ca Ca Ca Ag Ag K Ca Ca Ag, ×2, 26.04, +3.5
Ca Ag Ca Hg Ag Ca K Ca Ca Ca Ag Ca K Ca Ca Na Ca Na, ×2, 25.73, +4.3

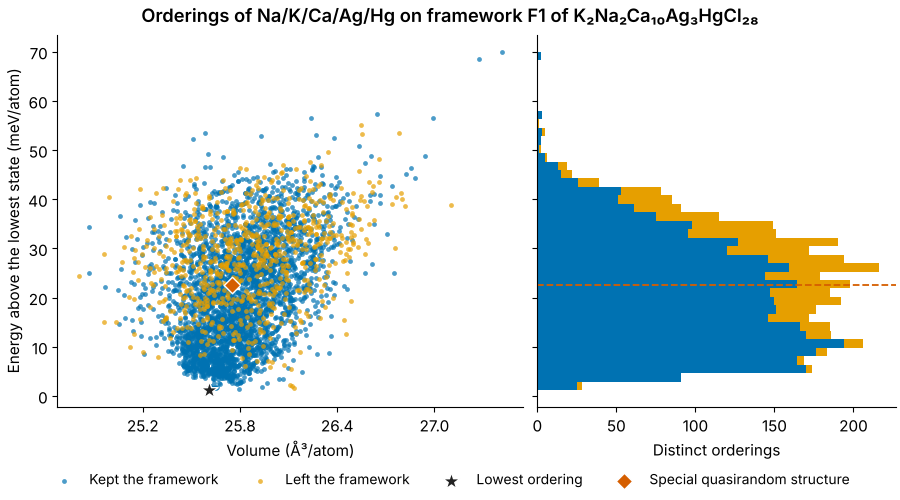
A sample of 3,866 orderings of Na/K/Ca/Ag/Hg in the 46-atom cell of framework F1, weighted towards low energies, lies from +1.2 to +70.0 meV/atom once relaxed. The special quasirandom structure lies at +22.6. In 753 the atoms left the framework.
